# Work function: TiMn2Se4O2, polymorph S24

The slabs' levels are VASP's, in r²SCAN+rVV10.

The nominal charges in TiMn2Se4O2 are Ti +4, Mn +4, Se -2 and O -2.

## Set-up

The slabs are cut from polymorph S24, as DFT relaxed it. Some spins start up and the others down, as in the crystal's lowest order. No other order or filling of the orbitals was tried in the slabs. U is 1.9 eV on Mn, as calculated for this crystal. The crystal's cell and atoms were relaxed without U, and are kept. The slabs are those of the surface energies, with the same indices.

As it is calculated here the crystal is a metal, so it has a work function and no band edges. That is the energy from the Fermi level to the vacuum just outside a face.

## The (011) face

The slab has 54 atoms in 3 repeats of the crystal, and as cut is 17.9 Å thick. No thicker one was run in DFT.

This is VASP's electrostatic energy of an electron, averaged over planes, on the slab's own zero. Each pair is a height above the slab's middle in Å and the energy in eV.

```
−15.78 4.714; −15.28 4.714; −14.78 4.714; −14.28 4.714; −13.78 4.714; −13.28 4.714; −12.78 4.714; −12.28 4.712; −11.78 4.704; −11.28 4.662; −10.78 4.452; −10.28 3.393; −9.78 2.127; −9.28 0.708; −8.78 −2.289; −8.28 −5.950; −7.78 −3.830; −7.28 −1.465; −6.78 −5.381; −6.28 −7.734; −5.78 −6.599; −5.28 −3.536; −4.78 0.878; −4.28 2.034; −3.78 −1.123; −3.28 −5.614; −2.78 −9.153; −2.28 −6.168; −1.78 −3.326; −1.28 −2.858; −0.78 −6.624; −0.28 −6.714; 0.22 −6.060; 0.72 −3.674; 1.22 0.541; 1.72 1.888; 2.22 −1.157; 2.72 −5.557; 3.22 −9.042; 3.72 −6.399; 4.22 −3.688; 4.72 −2.603; 5.22 −6.432; 5.72 −6.723; 6.22 −6.009; 6.72 −3.991; 7.22 0.869; 7.72 2.932; 8.22 0.635; 8.72 −0.884; 9.22 1.562; 9.72 4.407; 10.22 4.984; 10.72 5.108; 11.22 5.135; 11.72 5.141; 12.22 5.142; 12.72 5.142; 13.22 5.143; 13.72 5.143; 14.22 5.143; 14.72 5.143; 15.22 5.143; 15.72 5.143
```

The vacuum level, read 1.5 Å from the cell's edge, is 4.714 eV below the slab and 5.143 above it. It changes by 0.000 eV over the next 0.7 Å inward.

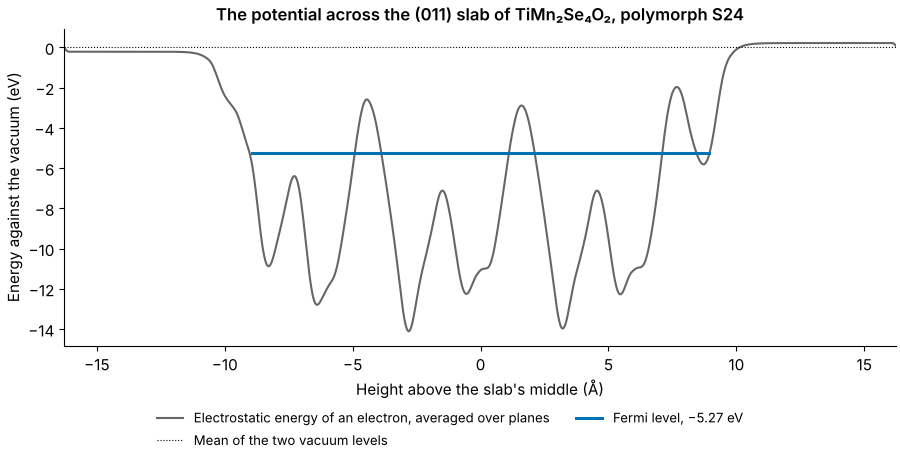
The potential across the (011) slab in r²SCAN+rVV10+U, with its Fermi level. The step at the cell's edge is the dipole correction.

At each point of the relaxation the driver returned the mean vacuum level and the Fermi level, in eV.

| Point | Vacuum | Fermi level | Difference |
| --- | --- | --- | --- |
| 1 | 5.029 | −0.350 | 5.379 |
| 2 | 4.962 | −0.274 | 5.236 |
| 3 | 4.953 | −0.290 | 5.243 |
| 4 | 4.937 | −0.314 | 5.251 |
| 5 | 4.944 | −0.338 | 5.282 |
| 6 | 4.936 | −0.354 | 5.290 |
| 7 | 4.930 | −0.334 | 5.264 |
| 8 | 4.928 | −0.345 | 5.273 |

```
 E-fermi :  -0.3454     XC(G=0):  -5.9002     alpha+bet : -5.2916
```

The slab's Fermi level is −0.345 eV, so its work function is 5.06 and 5.49 eV below and above.

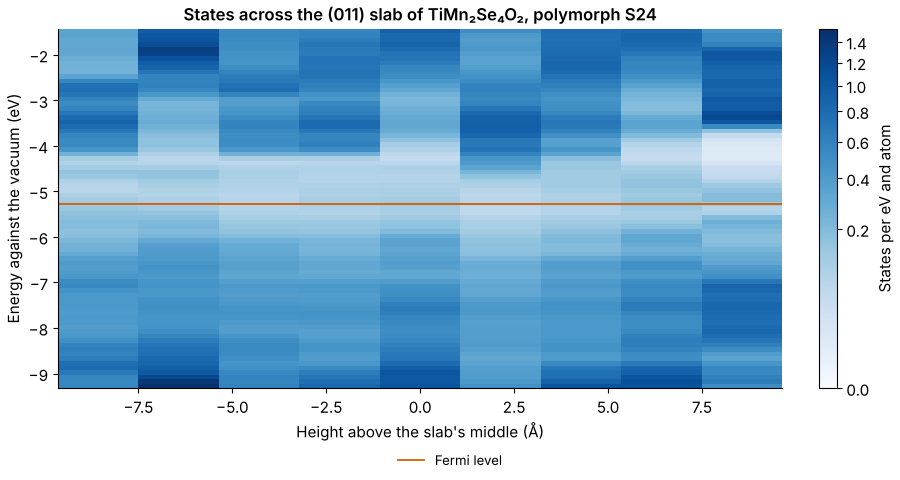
The density of states in slices across the (011) slab in r²SCAN+rVV10+U, counting only what lies within the atoms' spheres, with each atom shared between its two nearest slices. It comes from a 9×2×1 mesh with each level broadened by a Gaussian of 0.1 eV, so edges are blurred and a wide band can show false dips. The colour scale is stretched at its low end, so that faint states show.

To test the mesh, the starting geometry of (011) is run on 9×2×1 and on 12×3×1. The Fermi level and the planar averages, on each in turn:

```
 E-fermi :  -0.3504     XC(G=0):  -5.8470     alpha+bet : -5.2876

−14.78 4.614; −13.28 4.617; −11.78 4.619; −10.28 4.437; −8.78 −3.874; −7.28 −1.975; −5.78 −7.621; −4.28 0.662; −2.78 −9.375; −1.28 −2.944; 0.22 −6.093; 1.72 1.818; 3.22 −9.503; 4.72 −3.269; 6.22 −5.711; 7.72 3.484; 9.22 1.206; 10.72 5.399; 12.22 5.449; 13.72 5.446; 15.22 5.443

 E-fermi :  -0.3551     XC(G=0):  -5.8496     alpha+bet : -5.2884

−14.78 4.637; −13.28 4.639; −11.78 4.639; −10.28 4.456; −8.78 −3.854; −7.28 −1.957; −5.78 −7.606; −4.28 0.676; −2.78 −9.362; −1.28 −2.932; 0.22 −6.075; 1.72 1.834; 3.22 −9.485; 4.72 −3.253; 6.22 −5.699; 7.72 3.464; 9.22 1.155; 10.72 5.353; 12.22 5.403; 13.72 5.399; 15.22 5.396
```

The work function is 5.029 − (−0.350) = 5.379 eV on the first, and 5.017 − (−0.355) = 5.372 on the second.

## Result and limits

In r²SCAN+rVV10+U the work function is 5.06 and 5.49 eV on the two sides of (011). On (011) a finer mesh changes it by 0.01 eV. Where a face was relaxed in DFT, its error bar adds that to its last step's change in quadrature, and leaves out the slab's thickness and the functional. The faces are clean and in vacuum. Water, adsorbates or another termination add dipoles, which would move these levels. Spin–orbit coupling is left out. The error of U isn't in the bar.
